# Work function: Tl4Bi3Sb13, polymorph F2

The slabs' levels are VASP's, in r²SCAN+rVV10.

Tl4Bi3Sb13 is treated as an alloy, with no charges.

## Set-up

The slabs are cut from F2-184, the ordering of polymorph F2 that stands for the most weight at 300 K, 58%. The slabs are those of the surface energies, with the same indices.

As it is calculated here, without spin or U, the crystal is a metal, so it has a work function and no band edges. That is the energy from the Fermi level to the vacuum just outside a face.

## The (100) face

The slab has 60 atoms in 1 repeat of the crystal, and as cut is 10.3 Å thick. No thicker one was run in DFT.

This is VASP's electrostatic energy of an electron, averaged over planes, on the slab's own zero. Each pair is a height above the slab's middle in Å and the energy in eV.

```
−11.90 3.604; −11.40 3.604; −10.90 3.604; −10.40 3.605; −9.90 3.605; −9.40 3.605; −8.90 3.606; −8.40 3.605; −7.90 3.600; −7.40 3.582; −6.90 3.514; −6.40 3.256; −5.90 2.315; −5.40 −0.128; −4.90 −3.189; −4.40 −4.586; −3.90 −3.964; −3.40 −4.271; −2.90 −5.730; −2.40 −5.643; −1.90 −4.742; −1.40 −4.041; −0.90 −3.936; −0.40 −4.350; 0.10 −5.435; 0.60 −5.407; 1.10 −4.050; 1.60 −3.013; 2.10 −3.829; 2.60 −5.551; 3.10 −5.592; 3.60 −4.320; 4.10 −4.613; 4.60 −4.969; 5.10 −2.798; 5.60 0.431; 6.10 2.581; 6.60 3.380; 7.10 3.603; 7.60 3.664; 8.10 3.680; 8.60 3.685; 9.10 3.687; 9.60 3.688; 10.10 3.689; 10.60 3.689; 11.10 3.690; 11.60 3.690; 12.10 3.691
```

The vacuum level, read 1.5 Å from the cell's edge, is 3.604 eV below the slab and 3.689 above it. It changes by 0.001 eV over the next 0.7 Å inward.

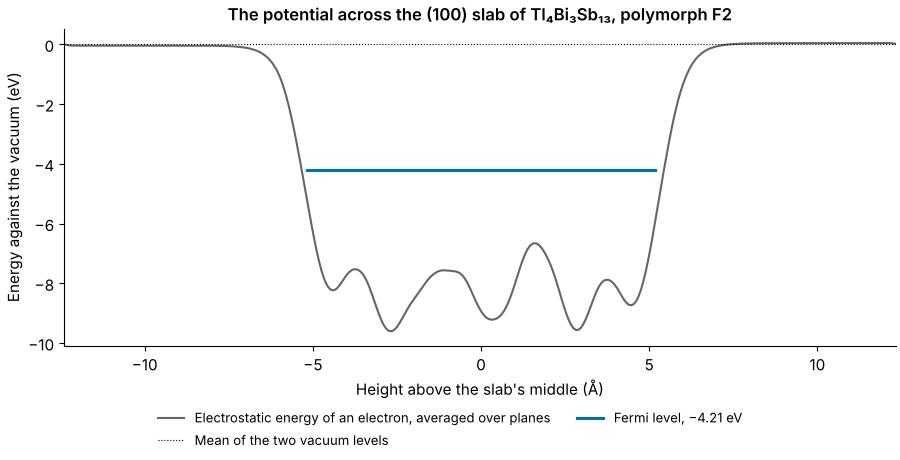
The potential across the (100) slab in r²SCAN+rVV10, with its Fermi level.

At each point of the relaxation the driver returned the mean vacuum level and the Fermi level, in eV.

| Point | Vacuum | Fermi level | Difference |
| --- | --- | --- | --- |
| 1 | 3.645 | −0.539 | 4.184 |
| 2 | 3.647 | −0.562 | 4.209 |

```
 E-fermi :  -0.5618     XC(G=0):  -5.1547     alpha+bet : -3.9611
```

The slab's Fermi level is −0.562 eV, so its work function is 4.17 and 4.25 eV below and above.

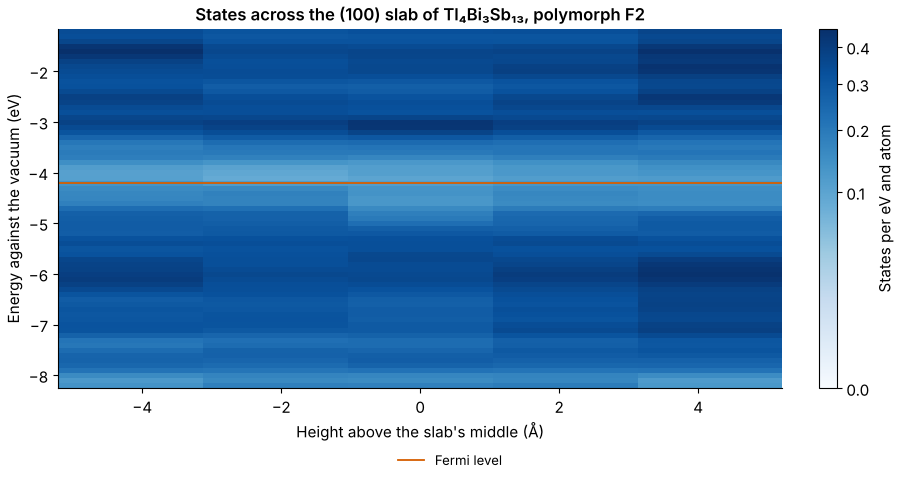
The density of states in slices across the (100) slab in r²SCAN+rVV10, counting only what lies within the atoms' spheres, with each atom shared between its two nearest slices. It comes from a 8×1×1 mesh with each level broadened by a Gaussian of 0.1 eV, so edges are blurred and a wide band can show false dips. The colour scale is stretched at its low end, so that faint states show.

## The (1 0 −1) face

The slab has 60 atoms in 1 repeat of the crystal, and as cut is 10.2 Å thick. No thicker one was run in DFT.

This is VASP's electrostatic energy of an electron, averaged over planes, on the slab's own zero. Each pair is a height above the slab's middle in Å and the energy in eV.

```
−11.81 3.541; −11.31 3.540; −10.81 3.540; −10.31 3.539; −9.81 3.539; −9.31 3.538; −8.81 3.537; −8.31 3.535; −7.81 3.527; −7.31 3.500; −6.81 3.402; −6.31 3.049; −5.81 1.979; −5.31 −0.024; −4.81 −2.613; −4.31 −4.788; −3.81 −6.047; −3.31 −5.963; −2.81 −4.280; −2.31 −3.141; −1.81 −3.587; −1.31 −4.683; −0.81 −5.424; −0.31 −5.245; 0.19 −4.567; 0.69 −4.446; 1.19 −4.294; 1.69 −3.688; 2.19 −3.669; 2.69 −4.756; 3.19 −5.689; 3.69 −5.703; 4.19 −4.995; 4.69 −3.076; 5.19 −0.180; 5.69 1.955; 6.19 2.972; 6.69 3.327; 7.19 3.426; 7.69 3.452; 8.19 3.459; 8.69 3.461; 9.19 3.461; 9.69 3.461; 10.19 3.460; 10.69 3.460; 11.19 3.459; 11.69 3.459
```

The vacuum level, read 1.5 Å from the cell's edge, is 3.540 eV below the slab and 3.460 above it. It changes by 0.001 eV over the next 0.7 Å inward.

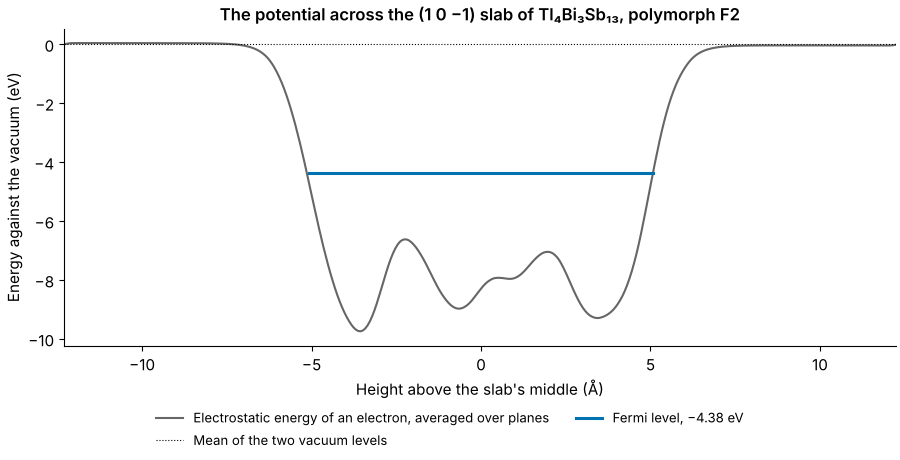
The potential across the (1 0 −1) slab in r²SCAN+rVV10, with its Fermi level.

At each point of the relaxation the driver returned the mean vacuum level and the Fermi level, in eV.

| Point | Vacuum | Fermi level | Difference |
| --- | --- | --- | --- |
| 1 | 3.497 | −0.870 | 4.367 |
| 2 | 3.500 | −0.877 | 4.377 |

```
 E-fermi :  -0.8768     XC(G=0):  -4.9702     alpha+bet : -3.7512
```

The slab's Fermi level is −0.877 eV, so its work function is 4.42 and 4.34 eV below and above.

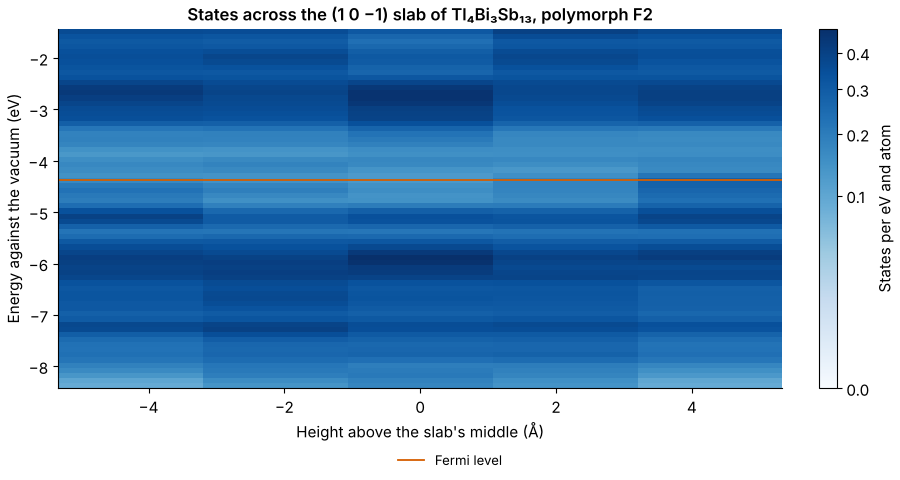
The density of states in slices across the (1 0 −1) slab in r²SCAN+rVV10, counting only what lies within the atoms' spheres, with each atom shared between its two nearest slices. It comes from a 8×1×1 mesh with each level broadened by a Gaussian of 0.1 eV, so edges are blurred and a wide band can show false dips. The colour scale is stretched at its low end, so that faint states show.

To test the mesh, the starting geometry of (100) is run on 8×1×1 and on 10×2×1. The Fermi level and the planar averages, on each in turn:

```
 E-fermi :  -0.5391     XC(G=0):  -5.1478     alpha+bet : -3.9610

−10.90 3.606; −9.40 3.607; −7.90 3.602; −6.40 3.283; −4.90 −3.156; −3.40 −4.370; −1.90 −4.642; −0.40 −4.343; 1.10 −4.046; 2.60 −5.542; 4.10 −4.835; 5.60 0.583; 7.10 3.605; 8.60 3.682; 10.10 3.685; 11.60 3.686

 E-fermi :  -0.5303     XC(G=0):  -5.1478     alpha+bet : -3.9610

−10.90 3.607; −9.40 3.608; −7.90 3.603; −6.40 3.284; −4.90 −3.156; −3.40 −4.373; −1.90 −4.644; −0.40 −4.343; 1.10 −4.045; 2.60 −5.542; 4.10 −4.839; 5.60 0.582; 7.10 3.606; 8.60 3.683; 10.10 3.685; 11.60 3.686
```

The work function is 3.646 − (−0.539) = 4.185 eV on the first, and 3.647 − (−0.530) = 4.177 on the second.

## The (001) face of F2-48

The slab has 60 atoms in 1 repeat of the crystal, and as cut is 36.6 Å thick. No thicker one was run in DFT.

This is VASP's electrostatic energy of an electron, averaged over planes, on the slab's own zero. Each pair is a height above the slab's middle in Å and the energy in eV.

```
−25.04 6.415; −24.54 6.415; −24.04 6.415; −23.54 6.415; −23.04 6.416; −22.54 6.415; −22.04 6.414; −21.54 6.407; −21.04 6.382; −20.54 6.287; −20.04 5.936; −19.54 4.665; −19.04 0.762; −18.54 −4.114; −18.04 −4.728; −17.54 −3.421; −17.04 −5.564; −16.54 −4.624; −16.04 0.830; −15.54 2.835; −15.04 −1.373; −14.54 −5.841; −14.04 −4.836; −13.54 −4.267; −13.04 −6.080; −12.54 −2.838; −12.04 2.283; −11.54 1.770; −11.04 −3.668; −10.54 −6.040; −10.04 −3.988; −9.54 −5.186; −9.04 −5.559; −8.54 −0.625; −8.04 2.754; −7.54 −0.316; −7.04 −5.412; −6.54 −5.331; −6.04 −3.901; −5.54 −5.973; −5.04 −3.979; −4.54 1.596; −4.04 2.944; −3.54 −0.593; −3.04 −3.870; −2.54 −3.607; −2.04 −3.379; −1.54 −5.751; −1.04 −3.778; −0.54 1.637; −0.04 2.317; 0.46 −2.733; 0.96 −5.967; 1.46 −4.045; 1.96 −4.536; 2.46 −5.811; 2.96 −1.594; 3.46 2.614; 3.96 0.412; 4.46 −4.833; 4.96 −5.285; 5.46 −3.149; 5.96 −4.665; 6.46 −3.932; 6.96 0.687; 7.46 3.467; 7.96 1.905; 8.46 −0.826; 8.96 −1.753; 9.46 −0.819; 9.96 0.097; 10.46 −0.952; 10.96 −1.913; 11.46 −2.442; 11.96 −1.083; 12.46 0.478; 12.96 1.295; 13.46 0.882; 13.96 0.027; 14.46 −0.683; 14.96 −0.734; 15.46 −1.522; 15.96 −1.746; 16.46 −1.077; 16.96 −0.176; 17.46 −0.827; 17.96 −1.807; 18.46 −1.038; 18.96 1.480; 19.46 4.152; 19.96 5.499; 20.46 5.885; 20.96 5.991; 21.46 6.019; 21.96 6.027; 22.46 6.028; 22.96 6.028; 23.46 6.028; 23.96 6.027; 24.46 6.027; 24.96 6.027
```

The vacuum level, read 1.5 Å from the cell's edge, is 6.415 eV below the slab and 6.027 above it. It changes by 0.001 eV over the next 0.7 Å inward.

At each point of the relaxation the driver returned the mean vacuum level and the Fermi level, in eV.

| Point | Vacuum | Fermi level | Difference |
| --- | --- | --- | --- |
| 1 | 6.215 | 2.311 | 3.904 |
| 2 | 6.221 | 2.312 | 3.909 |

```
 E-fermi :   2.3115     XC(G=0):  -8.2581     alpha+bet : -6.8566
```

The slab's Fermi level is 2.312 eV, so its work function is 4.10 and 3.72 eV below and above.

## Result and limits

In r²SCAN+rVV10 the work function is 4.17 and 4.25 eV on the two sides of (100) and 4.42 and 4.34 eV on the two sides of (1 0 −1). On (100) a finer mesh changes it by 0.01 eV. Where a face was relaxed in DFT, its error bar adds that to its last step's change in quadrature, and leaves out the slab's thickness and the functional. The faces are clean and in vacuum. Water, adsorbates or another termination add dipoles, which would move these levels. Spin–orbit coupling is left out.

Further known sources of error: the slab's atoms that were held still.
